# Powder patterns and thermal motion: Na3Hg2HN6O19, polymorph F1

DFT here is VASP in r²SCAN+rVV10.

The nominal charges in Na3Hg2HN6O19 are Na +1, Hg +2, H +1, N +5 and O -2.

The phonons here are calculated in the learned interatomic potential that was used for the structure search.

A powder pattern is how a laboratory would recognise the phase. The lines' places follow from the cell by Bragg's law, λ = 2d sin θ, and their strengths from the structure factor F = Σ f·exp(−2π² g·U·g)·exp(2πi g·r), summed over the atoms. Here g is the reciprocal vector of length 1/d, r an atom's place, U its tensor of mean square displacements, and f its scattering strength. For X-rays f starts at the atomic number and falls with sin θ/λ, and for neutrons it's a fixed length, which doesn't grow with the atomic number. Both come from standard tables for neutral, natural atoms. The wavelength is set to λ = 1.5406 Å (copper Kα₁) throughout.

Polymorph F1's values are those of ordering F1-1 (P2_1, 62 atoms) alone. It stands for 98% of the weight at 300 K, which is its own and that of any other orderings that weren't calculated and are assigned to it. It is periodic, so disorder among the sites isn't included.

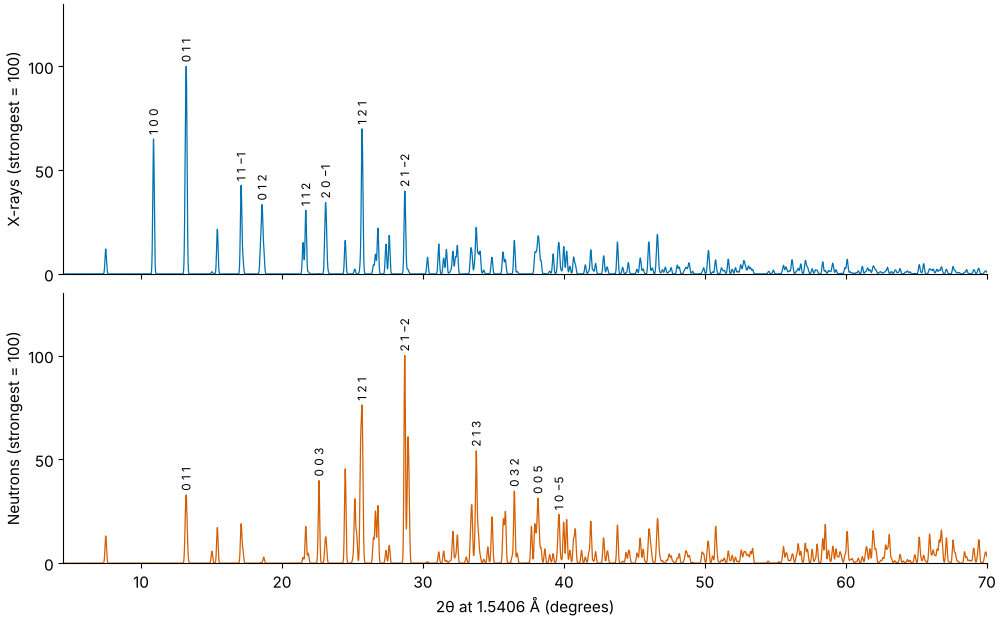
The calculated powder pattern of F1, for X-rays (top) and neutrons (bottom). Lines are given a full width of 0.12°, and some strong peaks are labelled, in the conventional cell of F1, by the reflection that adds the most at their top.

## Polymorph F1

DFT's static cell, in P2_1, has a = 7.922, b = 8.053 and c = 11.723 Å, with α = 90.0°, β = 91.4° and γ = 90.0°. The thermal strain comes from the learned potential's phonons in twelve strained cells. To first order it is the elastic compliance times Σ E·γ/V, where E is a mode's energy with its zero-point part, γ its Grüneisen tensor and V the volume. At 300 K that gives 2.50%, 0.90% and 0.51% along a, b and c. The cell then has a = 8.120, b = 8.125 and c = 11.782 Å, with α = 90.0°, β = 90.7° and γ = 90.0°, which is 4.0% larger in volume. The fractional coordinates are left as DFT's.

### Thermal motion

An atom of mass m has U = Σ E·e·e*/(m·ω²), averaged over the mesh's wave vectors and summed over the branches, where E is a mode's energy with its zero-point part and e the atom's part of its eigenvector. These come from the learned potential's harmonic phonons, on a mesh of 8×8×6. A finite mesh misses a little of the longest waves' motion. At 300 K the distinct sites have the following, in Å², with B = 8π²U for the mean.

| Element and Wyckoff letter | x | y | z | Least U | Middle | Greatest | Mean U | B |
| --- | --- | --- | --- | --- | --- | --- | --- | --- |
| H a | 0.9960 | 0.2752 | 0.8305 | 0.0218 | 0.0348 | 0.0419 | 0.0328 | 2.59 |
| N a | 0.3951 | 0.1271 | 0.0259 | 0.0156 | 0.0182 | 0.0233 | 0.0191 | 1.50 |
| N a | 0.1110 | 0.3403 | 0.3661 | 0.0151 | 0.0209 | 0.0274 | 0.0211 | 1.67 |
| N a | 0.4133 | 0.9803 | 0.6272 | 0.0169 | 0.0197 | 0.0228 | 0.0198 | 1.57 |
| N a | 0.6504 | 0.2825 | 0.7453 | 0.0196 | 0.0218 | 0.0234 | 0.0216 | 1.71 |
| N a | 0.1460 | 0.7184 | 0.9810 | 0.0154 | 0.0202 | 0.0243 | 0.0200 | 1.58 |
| N a | 0.7974 | 0.0848 | 0.3979 | 0.0174 | 0.0189 | 0.0244 | 0.0202 | 1.60 |
| O a | 0.5828 | 0.4999 | 0.0347 | 0.0158 | 0.0272 | 0.0364 | 0.0265 | 2.09 |
| O a | 0.1594 | 0.7415 | 0.8730 | 0.0168 | 0.0234 | 0.0351 | 0.0251 | 1.98 |
| O a | 0.2777 | 0.6442 | 0.2708 | 0.0181 | 0.0253 | 0.0398 | 0.0277 | 2.19 |
| O a | 0.8339 | 0.0743 | 0.9836 | 0.0154 | 0.0311 | 0.0436 | 0.0300 | 2.37 |
| O a | 0.9470 | 0.0500 | 0.3794 | 0.0184 | 0.0219 | 0.0511 | 0.0304 | 2.40 |
| O a | 0.5024 | 0.4306 | 0.4539 | 0.0197 | 0.0309 | 0.0437 | 0.0314 | 2.48 |
| O a | 0.5341 | 0.2902 | 0.8137 | 0.0203 | 0.0525 | 0.0590 | 0.0440 | 3.47 |
| O a | 0.2386 | 0.6798 | 0.5185 | 0.0181 | 0.0230 | 0.0392 | 0.0268 | 2.12 |
| O a | 0.1818 | 0.3036 | 0.2771 | 0.0169 | 0.0295 | 0.0709 | 0.0391 | 3.09 |
| O a | 0.2734 | 0.2228 | 0.0029 | 0.0177 | 0.0255 | 0.0396 | 0.0276 | 2.18 |
| O a | 0.0224 | 0.9255 | 0.6339 | 0.0194 | 0.0290 | 0.0412 | 0.0299 | 2.36 |
| O a | 0.4056 | 0.8898 | 0.7165 | 0.0164 | 0.0275 | 0.0376 | 0.0272 | 2.15 |
| O a | 0.3370 | 0.1149 | 0.6228 | 0.0198 | 0.0352 | 0.0650 | 0.0400 | 3.16 |
| O a | 0.8276 | 0.7901 | 0.5398 | 0.0185 | 0.0237 | 0.0383 | 0.0268 | 2.12 |
| O a | 0.4926 | 0.1579 | 0.1074 | 0.0167 | 0.0220 | 0.0526 | 0.0305 | 2.40 |
| O a | 0.1142 | 0.8369 | 0.0436 | 0.0198 | 0.0232 | 0.0469 | 0.0300 | 2.37 |
| O a | 0.6787 | 0.0322 | 0.3380 | 0.0194 | 0.0305 | 0.0414 | 0.0304 | 2.40 |
| O a | 0.7020 | 0.4076 | 0.6928 | 0.0181 | 0.0394 | 0.0443 | 0.0340 | 2.68 |
| O a | 0.0878 | 0.2494 | 0.7788 | 0.0169 | 0.0170 | 0.0198 | 0.0179 | 1.41 |
| Na a | 0.7037 | 0.9457 | 0.1510 | 0.0207 | 0.0250 | 0.0296 | 0.0251 | 1.98 |
| Na a | 0.4253 | 0.1472 | 0.4088 | 0.0210 | 0.0303 | 0.0371 | 0.0295 | 2.33 |
| Na a | 0.6411 | 0.9279 | 0.8501 | 0.0166 | 0.0229 | 0.0279 | 0.0225 | 1.77 |
| Hg a | 0.0314 | 0.7494 | 0.3928 | 0.0165 | 0.0185 | 0.0235 | 0.0195 | 1.54 |
| Hg a | 0.1674 | 0.0075 | 0.8267 | 0.0147 | 0.0221 | 0.0372 | 0.0247 | 1.95 |

| T (K) | Mean U of H | Mean U of N | Mean U of O | Mean U of Na | Mean U of Hg |
| --- | --- | --- | --- | --- | --- |
| 0 | 0.0169 | 0.0037 | 0.0059 | 0.0053 | 0.0018 |
| 100 | 0.0208 | 0.0079 | 0.0116 | 0.0100 | 0.0075 |
| 200 | 0.0265 | 0.0140 | 0.0207 | 0.0176 | 0.0148 |
| 300 | 0.0328 | 0.0203 | 0.0303 | 0.0257 | 0.0221 |
| 400 | 0.0396 | 0.0267 | 0.0399 | 0.0339 | 0.0294 |
| 600 | 0.0541 | 0.0396 | 0.0594 | 0.0505 | 0.0441 |
| 900 | 0.0770 | 0.0590 | 0.0888 | 0.0755 | 0.0661 |

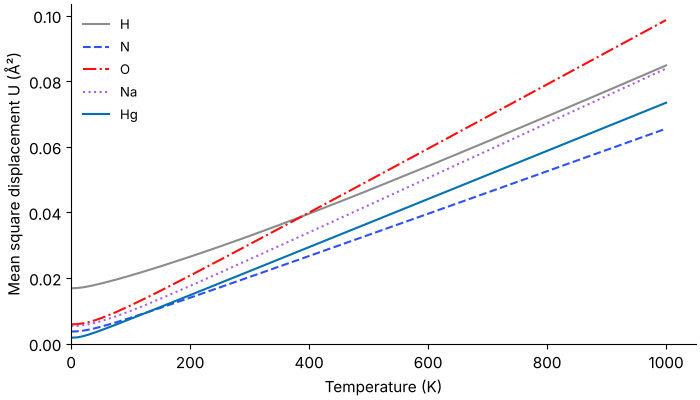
The harmonic mean square displacement along one direction in F1, averaged over directions and over each element's atoms. What remains at 0 K is zero-point motion.

### The strongest X-ray line, worked through

For 0 1 1, d = 6.6888 Å, so 2θ = 13.23° and sin θ/λ = 0.0748 per Å. Each element's sum is over its atoms in the calculated cell of 62, and holds their phases and thermal factors.

| Element | f (electrons) | Sum, real part | Imaginary part |
| --- | --- | --- | --- |
| H | 0.91 | 1.701 | 0.272 |
| N | 6.52 | −0.544 | −0.505 |
| O | 7.56 | −0.168 | −0.855 |
| Na | 10.18 | −1.020 | 0.721 |
| Hg | 77.68 | 1.319 | −1.760 |

Adding f times each sum gives |F| = 164.8 electrons. The line's strength is |F|² times the number of equivalent reflections, 4, times the Lorentz and polarisation factor (1 + cos²2θ)/(sin²θ·cos θ) = 147.8. Neutrons have the same form without the factor 1 + cos²2θ.

### Lines

From 2θ = 3.1° to 70°, 308 distinct reflections reach 1% of the strongest for X-rays or for neutrons. These are the 150 strongest. Reflections that overlap are listed apart.

| h k l | d (Å) | 2θ (°) | Equivalents | X-ray F (electrons) | X-ray strength (strongest = 100) | Neutron F (fm) | Neutron strength (strongest = 100) |
| --- | --- | --- | --- | --- | --- | --- | --- |
| 0 0 1 | 11.7813 | 7.50 | 2 | 52.0 | 15.6 | 18.2 | 13.2 |
| 1 0 0 | 8.1193 | 10.89 | 2 | 176.0 | 84.5 | 1.9 | 0.1 |
| 1 0 −1 | 6.7251 | 13.15 | 2 | 182.7 | 62.1 | 37.1 | 17.8 |
| 0 1 1 | 6.6888 | 13.23 | 4 | 164.8 | 100.0 | 30.4 | 23.7 |
| 0 0 2 | 5.8907 | 15.03 | 2 | 30.9 | 1.4 | 24.2 | 5.8 |
| 1 1 0 | 5.7434 | 15.42 | 4 | 101.9 | 28.0 | 30.2 | 17.2 |
| 1 1 −1 | 5.1808 | 17.10 | 4 | 158.7 | 54.9 | 34.8 | 18.7 |
| 1 1 1 | 5.1446 | 17.22 | 4 | 66.9 | 9.6 | 20.8 | 6.6 |
| 1 0 −2 | 4.7967 | 18.48 | 2 | 129.7 | 15.6 | 7.0 | 0.3 |
| 0 1 2 | 4.7692 | 18.59 | 4 | 148.7 | 40.6 | 3.3 | 0.1 |
| 1 0 2 | 4.7397 | 18.71 | 2 | 128.0 | 14.8 | 21.3 | 2.9 |
| 1 1 −2 | 4.1307 | 21.50 | 4 | 120.1 | 19.6 | 16.7 | 2.8 |
| 1 1 2 | 4.0941 | 21.69 | 4 | 172.7 | 39.8 | 42.8 | 17.8 |
| 0 0 3 | 3.9271 | 22.62 | 2 | 18.8 | 0.2 | 94.6 | 40.0 |
| 2 0 −1 | 3.8531 | 23.06 | 2 | 232.5 | 31.7 | 44.1 | 8.4 |
| 0 2 1 | 3.8407 | 23.14 | 4 | 151.1 | 26.6 | 31.3 | 8.4 |
| 1 2 0 | 3.6332 | 24.48 | 4 | 109.6 | 12.5 | 46.3 | 16.5 |
| 2 1 0 | 3.6316 | 24.49 | 4 | 91.1 | 8.6 | 62.0 | 29.5 |
| 0 1 3 | 3.5358 | 25.17 | 4 | 55.2 | 3.0 | 64.7 | 30.5 |
| 1 0 3 | 3.5180 | 25.30 | 2 | 8.9 | 0.0 | 61.7 | 13.7 |
| 2 1 −1 | 3.4815 | 25.57 | 4 | 72.5 | 5.0 | 65.4 | 30.2 |
| 1 2 −1 | 3.4774 | 25.60 | 4 | 41.4 | 1.6 | 57.5 | 23.3 |
| 1 2 1 | 3.4664 | 25.68 | 4 | 289.5 | 78.5 | 89.2 | 55.8 |
| 2 1 1 | 3.4595 | 25.73 | 4 | 139.5 | 18.2 | 53.5 | 20.0 |
| 2 0 −2 | 3.3625 | 26.49 | 2 | 110.8 | 5.4 | 60.2 | 12.0 |
| 0 2 2 | 3.3444 | 26.63 | 4 | 118.5 | 12.2 | 61.8 | 25.0 |
| 2 0 2 | 3.3233 | 26.81 | 2 | 258.5 | 28.6 | 92.8 | 27.8 |
| 1 1 −3 | 3.2553 | 27.38 | 4 | 150.9 | 18.6 | 31.6 | 6.2 |
| 1 1 3 | 3.2284 | 27.61 | 4 | 173.0 | 24.1 | 37.4 | 8.6 |
| 2 1 −2 | 3.1070 | 28.71 | 4 | 253.0 | 47.3 | 132.8 | 100.0 |
| 1 2 −2 | 3.1002 | 28.77 | 4 | 112.8 | 9.4 | 15.4 | 1.3 |
| 1 2 2 | 3.0846 | 28.92 | 4 | 60.9 | 2.7 | 94.5 | 49.9 |
| 2 1 2 | 3.0759 | 29.01 | 4 | 27.5 | 0.5 | 76.6 | 32.6 |
| 0 0 4 | 2.9453 | 30.32 | 2 | 178.3 | 10.5 | 16.7 | 0.7 |
| 2 2 0 | 2.8717 | 31.12 | 4 | 173.7 | 18.8 | 33.5 | 5.5 |
| 2 0 −3 | 2.8405 | 31.47 | 2 | 180.7 | 9.9 | 49.5 | 5.8 |
| 0 2 3 | 2.8236 | 31.66 | 4 | 159.4 | 15.2 | 16.9 | 1.3 |
| 2 2 1 | 2.7843 | 32.12 | 4 | 155.8 | 14.1 | 57.6 | 15.2 |
| 0 1 4 | 2.7690 | 32.30 | 4 | 133.6 | 10.3 | 26.1 | 3.1 |
| 1 0 4 | 2.7577 | 32.44 | 2 | 248.1 | 17.5 | 77.5 | 13.5 |
| 2 1 −3 | 2.6814 | 33.39 | 4 | 157.5 | 13.3 | 61.2 | 16.0 |
| 1 2 −3 | 2.6744 | 33.48 | 4 | 139.6 | 10.4 | 74.7 | 23.7 |
| 1 2 3 | 2.6595 | 33.67 | 4 | 103.1 | 5.6 | 37.8 | 6.0 |
| 2 1 3 | 2.6515 | 33.78 | 4 | 229.3 | 27.4 | 111.3 | 51.8 |
| 3 0 −1 | 2.6450 | 33.86 | 2 | 118.6 | 3.6 | 59.1 | 7.3 |
| 0 3 1 | 2.6396 | 33.93 | 4 | 146.4 | 11.1 | 54.9 | 12.5 |
| 3 0 1 | 2.6305 | 34.06 | 2 | 189.7 | 9.2 | 38.7 | 3.1 |
| 1 1 −4 | 2.6303 | 34.06 | 4 | 91.9 | 4.3 | 12.2 | 0.6 |
| 2 2 −2 | 2.5904 | 34.60 | 4 | 22.8 | 0.3 | 44.4 | 7.9 |
| 2 2 2 | 2.5723 | 34.85 | 4 | 71.9 | 2.5 | 34.7 | 4.7 |
| 1 3 0 | 2.5693 | 34.89 | 4 | 109.9 | 5.9 | 34.3 | 4.6 |
| 3 1 0 | 2.5677 | 34.91 | 4 | 79.4 | 3.1 | 62.8 | 15.5 |
| 3 1 −1 | 2.5151 | 35.67 | 4 | 156.9 | 11.4 | 34.6 | 4.5 |
| 1 3 −1 | 2.5124 | 35.71 | 4 | 71.1 | 2.3 | 65.0 | 15.9 |
| 3 1 1 | 2.5026 | 35.85 | 4 | 133.7 | 8.2 | 79.4 | 23.6 |
| 0 3 2 | 2.4608 | 36.48 | 4 | 218.0 | 20.9 | 98.2 | 34.9 |
| 3 0 2 | 2.4476 | 36.69 | 2 | 83.4 | 1.5 | 51.9 | 4.8 |
| 0 2 4 | 2.3846 | 37.69 | 4 | 8.0 | 0.0 | 72.1 | 17.8 |
| 2 0 4 | 2.3699 | 37.94 | 2 | 237.2 | 11.4 | 101.1 | 17.3 |
| 3 1 −2 | 2.3642 | 38.03 | 4 | 156.4 | 9.8 | 50.7 | 8.6 |
| 1 3 −2 | 2.3585 | 38.13 | 4 | 147.3 | 8.7 | 64.7 | 14.0 |
| 0 0 5 | 2.3563 | 38.16 | 2 | 246.5 | 12.1 | 99.4 | 16.5 |
| 1 3 2 | 2.3516 | 38.24 | 4 | 195.1 | 15.1 | 60.3 | 12.1 |
| 3 1 2 | 2.3436 | 38.38 | 4 | 142.3 | 8.0 | 46.6 | 7.2 |
| 2 2 −3 | 2.3279 | 38.65 | 4 | 25.2 | 0.2 | 46.0 | 6.9 |
| 1 2 −4 | 2.2943 | 39.24 | 4 | 182.8 | 12.5 | 38.0 | 4.6 |
| 2 1 4 | 2.2751 | 39.58 | 4 | 179.1 | 11.8 | 58.2 | 10.6 |
| 1 0 −5 | 2.2706 | 39.66 | 2 | 286.5 | 15.0 | 113.4 | 20.0 |
| 2 3 0 | 2.2531 | 39.98 | 4 | 146.2 | 7.7 | 76.9 | 18.2 |
| 3 2 0 | 2.2524 | 40.00 | 4 | 160.3 | 9.2 | 19.7 | 1.2 |
| 3 0 −3 | 2.2417 | 40.20 | 2 | 282.8 | 14.2 | 117.9 | 21.1 |
| 0 3 3 | 2.2296 | 40.42 | 4 | 116.9 | 4.8 | 45.6 | 6.3 |
| 2 3 −1 | 2.2158 | 40.69 | 4 | 157.5 | 8.6 | 54.0 | 8.7 |
| 2 3 1 | 2.2101 | 40.80 | 4 | 108.4 | 4.0 | 61.2 | 11.1 |
| 3 2 1 | 2.2081 | 40.83 | 4 | 79.2 | 2.2 | 45.1 | 6.0 |
| 1 1 −5 | 2.1868 | 41.25 | 4 | 15.5 | 0.1 | 46.1 | 6.2 |
| 1 1 5 | 2.1732 | 41.52 | 4 | 131.0 | 5.7 | 32.3 | 3.0 |
| 3 1 −3 | 2.1610 | 41.77 | 4 | 69.8 | 1.6 | 42.0 | 5.0 |
| 1 3 −3 | 2.1539 | 41.91 | 4 | 215.3 | 15.0 | 84.5 | 20.2 |
| 3 1 3 | 2.1375 | 42.25 | 4 | 143.4 | 6.5 | 44.7 | 5.6 |
| 3 2 −2 | 2.1112 | 42.80 | 4 | 123.4 | 4.7 | 52.6 | 7.5 |
| 2 3 −2 | 2.1093 | 42.84 | 4 | 156.7 | 7.6 | 46.2 | 5.8 |
| 3 2 2 | 2.0966 | 43.11 | 4 | 69.9 | 1.5 | 40.0 | 4.3 |
| 2 2 −4 | 2.0653 | 43.80 | 4 | 261.0 | 20.0 | 84.1 | 18.5 |
| 0 2 5 | 2.0383 | 44.41 | 4 | 49.4 | 0.7 | 44.9 | 5.1 |
| 0 4 0 | 2.0313 | 44.57 | 2 | 224.3 | 7.1 | 39.8 | 2.0 |
| 4 0 1 | 1.9962 | 45.40 | 2 | 232.6 | 7.3 | 91.9 | 10.4 |
| 0 3 4 | 1.9937 | 45.46 | 4 | 127.4 | 4.4 | 35.2 | 3.0 |
| 2 1 −5 | 1.9869 | 45.62 | 4 | 107.8 | 3.1 | 52.3 | 6.7 |
| 1 2 5 | 1.9719 | 45.99 | 4 | 144.8 | 5.5 | 34.1 | 2.8 |
| 1 4 0 | 1.9706 | 46.02 | 4 | 200.2 | 10.5 | 61.2 | 9.0 |
| 4 1 0 | 1.9693 | 46.05 | 4 | 149.4 | 5.8 | 42.4 | 4.3 |
| 2 1 5 | 1.9666 | 46.12 | 4 | 54.1 | 0.8 | 58.7 | 8.2 |
| 2 3 3 | 1.9484 | 46.58 | 4 | 178.0 | 8.1 | 48.8 | 5.6 |
| 4 1 −1 | 1.9462 | 46.63 | 4 | 186.2 | 8.8 | 62.8 | 9.3 |
| 3 2 3 | 1.9451 | 46.66 | 4 | 136.9 | 4.8 | 49.0 | 5.6 |
| 1 4 −1 | 1.9446 | 46.67 | 4 | 162.8 | 6.7 | 36.2 | 3.1 |
| 1 4 1 | 1.9426 | 46.72 | 4 | 31.9 | 0.3 | 48.2 | 5.4 |
| 3 3 −1 | 1.8923 | 48.04 | 4 | 151.7 | 5.5 | 33.2 | 2.5 |
| 3 3 1 | 1.8870 | 48.19 | 4 | 133.4 | 4.2 | 45.5 | 4.6 |
| 1 4 −2 | 1.8705 | 48.64 | 4 | 123.5 | 3.5 | 47.7 | 5.0 |
| 1 1 −6 | 1.8630 | 48.85 | 4 | 136.1 | 4.2 | 26.6 | 1.5 |
| 2 2 −5 | 1.8296 | 49.80 | 4 | 67.9 | 1.0 | 49.2 | 5.1 |
| 3 3 −2 | 1.8255 | 49.92 | 4 | 132.5 | 3.8 | 45.0 | 4.2 |
| 3 3 2 | 1.8160 | 50.20 | 4 | 102.9 | 2.3 | 46.7 | 4.5 |
| 2 2 5 | 1.8137 | 50.27 | 4 | 225.4 | 10.9 | 55.2 | 6.3 |
| 2 4 −1 | 1.7969 | 50.77 | 4 | 173.6 | 6.3 | 80.9 | 13.3 |
| 0 2 6 | 1.7679 | 51.66 | 4 | 194.6 | 7.6 | 54.5 | 5.9 |
| 2 4 2 | 1.7332 | 52.77 | 4 | 165.2 | 5.2 | 34.6 | 2.3 |
| 4 2 2 | 1.7298 | 52.89 | 4 | 141.0 | 3.8 | 50.4 | 4.8 |
| 1 2 6 | 1.7234 | 53.10 | 4 | 155.3 | 4.6 | 38.5 | 2.8 |
| 2 1 6 | 1.7192 | 53.24 | 4 | 141.5 | 3.8 | 54.0 | 5.5 |
| 3 3 3 | 1.7149 | 53.38 | 4 | 122.8 | 2.8 | 61.7 | 7.1 |
| 2 4 −3 | 1.6523 | 55.58 | 4 | 156.2 | 4.2 | 63.0 | 7.0 |
| 1 4 4 | 1.6355 | 56.20 | 4 | 175.9 | 5.2 | 29.9 | 1.5 |
| 4 3 0 | 1.6243 | 56.62 | 4 | 119.6 | 2.3 | 58.8 | 5.9 |
| 3 2 5 | 1.6197 | 56.79 | 4 | 168.5 | 4.6 | 51.1 | 4.4 |
| 3 4 −1 | 1.6111 | 57.13 | 4 | 82.4 | 1.1 | 54.9 | 5.1 |
| 3 3 4 | 1.5987 | 57.61 | 4 | 132.6 | 2.8 | 62.7 | 6.5 |
| 0 3 6 | 1.5897 | 57.97 | 4 | 114.1 | 2.0 | 74.8 | 9.2 |
| 5 1 −1 | 1.5806 | 58.33 | 4 | 103.7 | 1.6 | 52.7 | 4.5 |
| 1 5 −1 | 1.5796 | 58.37 | 4 | 160.3 | 3.9 | 62.0 | 6.2 |
| 5 1 1 | 1.5754 | 58.54 | 4 | 121.9 | 2.3 | 107.7 | 18.8 |
| 1 3 6 | 1.5571 | 59.30 | 4 | 132.7 | 2.6 | 65.4 | 6.8 |
| 1 5 −2 | 1.5391 | 60.06 | 4 | 110.1 | 1.7 | 58.2 | 5.3 |
| 0 4 5 | 1.5385 | 60.09 | 4 | 173.9 | 4.3 | 58.7 | 5.4 |
| 4 2 4 | 1.5380 | 60.11 | 4 | 135.5 | 2.6 | 54.9 | 4.7 |
| 1 4 −5 | 1.5139 | 61.17 | 4 | 185.6 | 4.7 | 45.6 | 3.2 |
| 4 3 −3 | 1.5063 | 61.51 | 4 | 89.7 | 1.1 | 54.9 | 4.5 |
| 4 1 5 | 1.5021 | 61.70 | 4 | 117.1 | 1.9 | 64.7 | 6.3 |
| 3 4 3 | 1.4973 | 61.92 | 4 | 116.0 | 1.8 | 76.0 | 8.6 |
| 4 3 3 | 1.4957 | 62.00 | 4 | 130.1 | 2.3 | 58.6 | 5.1 |
| 3 3 −5 | 1.4923 | 62.15 | 4 | 116.0 | 1.8 | 53.9 | 4.3 |
| 1 5 −3 | 1.4778 | 62.83 | 4 | 99.8 | 1.3 | 73.6 | 7.9 |
| 0 0 8 | 1.4727 | 63.08 | 2 | 33.2 | 0.1 | 99.1 | 7.1 |
| 3 2 6 | 1.4725 | 63.08 | 4 | 35.8 | 0.2 | 67.0 | 6.5 |
| 0 3 7 | 1.4295 | 65.21 | 4 | 158.3 | 3.0 | 80.3 | 8.9 |
| 3 1 −7 | 1.4154 | 65.94 | 4 | 143.6 | 2.4 | 96.1 | 12.6 |
| 1 3 −7 | 1.4104 | 66.21 | 4 | 142.1 | 2.3 | 64.4 | 5.6 |
| 1 3 7 | 1.4053 | 66.48 | 4 | 112.6 | 1.5 | 67.5 | 6.1 |
| 1 5 −4 | 1.4030 | 66.60 | 4 | 95.2 | 1.0 | 61.3 | 5.0 |
| 5 2 3 | 1.4022 | 66.64 | 4 | 47.4 | 0.3 | 65.5 | 5.7 |
| 1 5 4 | 1.4001 | 66.76 | 4 | 79.8 | 0.7 | 64.1 | 5.5 |
| 3 1 7 | 1.4000 | 66.76 | 4 | 145.2 | 2.4 | 69.4 | 6.4 |
| 4 1 −6 | 1.3990 | 66.82 | 4 | 128.3 | 1.9 | 64.1 | 5.5 |
| 3 5 0 | 1.3932 | 67.13 | 4 | 82.9 | 0.8 | 64.5 | 5.5 |
| 0 2 8 | 1.3845 | 67.61 | 4 | 131.3 | 1.9 | 58.1 | 4.4 |
| 2 1 −8 | 1.3701 | 68.42 | 4 | 99.8 | 1.1 | 65.4 | 5.5 |
| 5 3 −2 | 1.3586 | 69.08 | 4 | 105.2 | 1.2 | 61.6 | 4.8 |
| 4 4 −3 | 1.3524 | 69.44 | 4 | 144.1 | 2.2 | 80.4 | 8.2 |

## Limits

As a test, six supercells were drawn from the harmonic phonons' own distribution of displacements, with zero-point motion. This is the rms force that the harmonic constants miss in them, as a share of the whole, at the first of 100, 300 and 600 K where it passes 40%. The test's supercell is smaller than the phonons', and has harmonic constants of its own. A large share need not shift an element's mean frequency much.

| T (K) | All atoms of F1 | H | N | O | Na | Hg |
| --- | --- | --- | --- | --- | --- | --- |
| 100 | 26% | 41% | 21% | 29% | 33% | 27% |
| 300 | 41% | 50% | 26% | 49% | 49% | 45% |

Texture, absorption, anomalous scattering and diffuse scattering are left out. Each ordering is periodic, so lines that come only from its order would be weaker, broader or absent in a disordered sample. Neutrons are strongly absorbed by natural Hg, and that absorption is left out. In F1 41% of the rms force at 300 K isn't harmonic, so its values at that temperature and above are rough. For H in F1 41% of the rms force isn't harmonic at 100 K, so that element's motion is rough from there. No separate long-range electric term is added to the phonons, so the splitting of longitudinal from transverse optical modes is missing at Γ and rough near it. Ordinary hydrogen gives neutrons a large incoherent background, and the deuteride's strengths would differ.
